# Adsorption of small molecules: ZrBClO3, polymorph S1

The nominal charges in ZrBClO3 are Zr +4, B +3, Cl -1 and O -2.

## Set-up

The slabs are cut from polymorph S1, as DFT relaxed it. Its indices are those of the surface energies.

The adsorption energy is E = E_both − E_slab − E_molecule, which is negative where the molecule binds. It bears on how the crystal takes to air, and on its use as a sensor or a catalyst.

The face is (011), on its best cut. It is in a slab of 72 atoms whose surface cell is 7.28 by 9.99 Å at 90.0°, with one molecule in it. The sites are searched in PET-MAD, an open machine-learned potential trained on r²SCAN, with the D3 dispersion correction added. In each try the molecule is turned at random, lowered at a random place until it touches, and relaxed together with 18 of the slab's atoms. Those over 4 Å under the top are held. Water is also started split, as OH and H. A molecule counts as split if its own bonds have changed. After each try the molecule is taken away and the face relaxed again. If that lies over 0.05 eV under the clean face, the molecule has also set off a change of the face, and E_slab is the changed face's energy. A try doesn't count if it gains over 6 eV, if it only swaps an H with the slab, or if the molecule or a piece of it ends over 4.5 Å from the slab.

## The search

PET-MAD returned −612.0354 eV for the clean slab, and the following for the molecules alone.

| Molecule | Energy (eV) | Bonds (Å) |
| --- | --- | --- |
| H₂O | −15.3019 | O–H 0.96, O–H 0.96 |
| CO₂ | −24.7570 | C–O 1.16, C–O 1.16 |
| CO | −16.0395 | O–C 1.13 |
| NH₃ | −20.7768 | N–H 1.01, N–H 1.01, N–H 1.01 |

### H₂O

The contacts are the shortest distance from each of the molecule's elements to the slab, and name the molecule's atom first. The height is its mean above the face's outermost atom.

| Started | Ended | Energy (eV) | E_slab (eV) | Adsorption energy (eV) | Its bonds (Å) | Closest contacts (Å) | Height (Å) | Face's largest move (Å) | Counts |
| --- | --- | --- | --- | --- | --- | --- | --- | --- | --- |
| whole | whole | −628.6239 | −612.0354 | −1.287 | O–H 0.96, O–H 0.98 | H–O 1.96, O–Zr 2.32 | −0.79 | 0.66 | yes |
| whole | whole | −628.6142 | −612.0354 | −1.277 | O–H 0.96, O–H 0.98 | H–O 1.99, O–Zr 2.34 | −0.91 | 0.82 | yes |
| whole | whole | −628.6090 | −612.0354 | −1.272 | O–H 0.96, O–H 0.98 | H–O 1.98, O–Zr 2.34 | −0.90 | 0.83 | yes |
| whole | whole | −628.6088 | −612.0354 | −1.272 | O–H 0.96, O–H 0.98 | H–O 1.99, O–Zr 2.33 | −0.92 | 0.84 | yes |
| whole | whole | −628.6000 | −612.0354 | −1.263 | O–H 0.96, O–H 0.98 | H–O 1.94, O–Zr 2.34 | −0.84 | 0.72 | yes |
| whole | whole | −628.3737 | −612.0354 | −1.036 | O–H 0.96, O–H 0.97 | H–Cl 2.22, O–Zr 2.26 | −0.03 | 1.27 | yes |
| whole | whole | −628.3721 | −612.0354 | −1.035 | O–H 0.96, O–H 0.98 | H–O 1.92, O–Zr 2.34 | −1.98 | 1.18 | yes |
| split | split | −628.3683 | −612.0354 | −1.031 | O–H 0.95 | H–O 0.96, O–Zr 1.91 | −0.93 | 2.71 | yes |
| split | split | −627.9500 | −612.0354 | −0.613 | O–H 0.96 | H–O 1.02, O–Zr 2.09 | −1.04 | 0.95 | yes |
| split | split | −627.8897 | −612.0354 | −0.552 | O–H 0.95 | H–O 0.98, O–Zr 1.91 | −1.95 | 1.93 | yes |
| split | whole | −627.8870 | −612.0354 | −0.550 | O–H 0.97, O–H 0.98 | O–B 1.71, H–B 2.21 | −2.36 | 0.55 | yes |
| split | split | −627.8445 | −612.0354 | −0.507 | O–H 0.97 | H–O 0.97, O–B 1.49 | −2.79 | 0.91 | yes |
| split | split | −627.8403 | −612.0354 | −0.503 | O–H 0.96 | H–O 0.98, O–Zr 1.96 | −0.83 | 1.61 | yes |
| split | split | −627.8353 | −612.0354 | −0.498 | O–H 0.96 | H–O 0.99, O–Zr 1.95 | −0.82 | 1.63 | yes |
| split | split | −627.5435 | −612.0354 | −0.206 | O–H 0.95 | H–O 1.04, O–Zr 1.91 | −0.84 | 2.22 | yes, though still falling |
| whole | whole | −627.5402 | −612.0354 | −0.203 | O–H 0.96, O–H 0.96 | H–O 2.01, O–O 2.94 | 0.95 | 0.22 | yes |
| whole | whole | −627.5289 | −612.0354 | −0.192 | O–H 0.96, O–H 0.96 | H–Cl 2.85, O–Cl 3.69 | 3.29 | 0.10 | yes |
| whole | whole | −627.5151 | −612.0354 | −0.178 | O–H 0.96, O–H 0.96 | H–Cl 3.04, O–Cl 3.66 | 3.10 | 0.09 | yes |
| whole | whole | −627.4710 | −612.0354 | −0.134 | O–H 0.96, O–H 0.96 | H–Cl 2.94, O–Cl 3.77 | 2.55 | 0.11 | yes |
| whole | whole | −627.4616 | −612.0354 | −0.124 | O–H 0.96, O–H 0.96 | H–Cl 2.94, O–Cl 3.60 | 2.88 | 0.07 | yes |
| whole | whole | −627.4545 | −612.0354 | −0.117 | O–H 0.96, O–H 0.96 | H–Cl 3.01, O–Cl 3.64 | 3.21 | 0.07 | yes |
| whole | whole | −627.4515 | −612.0354 | −0.114 | O–H 0.96, O–H 0.96 | H–Cl 2.97, O–Cl 3.56 | 2.79 | 0.04 | yes |
| split | split | −627.2638 | −612.0354 | 0.074 | O–H 0.96 | H–O 0.98, O–Zr 1.91 | −2.24 | 1.43 | yes |
| split | split | −627.2419 | −612.0354 | 0.095 | O–H 0.95 | H–Cl 1.32, O–Zr 1.93 | −0.44 | 1.89 | yes |
| split | split | −623.4516 | −612.0354 | 3.886 | O–H 0.98 | H–O 0.97, O–Cl 2.91 | 0.42 | 0.48 | yes, though still falling |
| split | split | −623.2604 | −612.0354 | 4.077 | O–H 0.97 | H–O 0.98, O–Cl 3.61 | 0.03 | 0.50 | yes, though still falling |
| split | split | −623.1662 | −612.0354 | 4.171 | O–H 0.99 | O–Cl 1.69, H–O 1.78 | −0.63 | 2.39 | yes |
| split | split | −622.9196 | −612.0354 | 4.418 | O–H 1.00 | O–O 1.48, H–Zr 1.88 | −0.69 | 1.51 | yes |

### CO₂

| Started | Ended | Energy (eV) | E_slab (eV) | Adsorption energy (eV) | Its bonds (Å) | Closest contacts (Å) | Height (Å) | Face's largest move (Å) | Counts |
| --- | --- | --- | --- | --- | --- | --- | --- | --- | --- |
| whole | whole | −637.5380 | −612.0354 | −0.746 | C–O 1.15, C–O 1.17 | O–Zr 2.44, C–O 2.81 | 0.05 | 0.66 | yes |
| whole | whole | −637.5380 | −612.0354 | −0.746 | C–O 1.15, C–O 1.17 | O–Zr 2.43, C–O 2.76 | 0.04 | 0.68 | yes |
| whole | whole | −637.5375 | −612.0354 | −0.745 | C–O 1.15, C–O 1.17 | O–Zr 2.43, C–O 2.77 | 0.02 | 0.68 | yes |
| whole | whole | −637.5346 | −612.0354 | −0.742 | C–O 1.15, C–O 1.17 | O–Zr 2.43, C–O 2.76 | 0.04 | 0.65 | yes |
| whole | whole | −637.5337 | −612.0354 | −0.741 | C–O 1.15, C–O 1.17 | O–Zr 2.42, C–O 2.77 | 0.04 | 0.67 | yes |
| whole | whole | −637.5334 | −612.0354 | −0.741 | C–O 1.15, C–O 1.17 | O–Zr 2.43, C–O 2.78 | 0.05 | 0.68 | yes |
| whole | whole | −637.3183 | −612.0354 | −0.526 | C–O 1.15, C–O 1.17 | O–Zr 2.73, C–O 2.75 | −1.37 | 0.62 | yes |
| whole | whole | −637.0757 | −612.0354 | −0.283 | C–O 1.16, C–O 1.16 | O–Cl 3.65, C–Cl 3.72 | 3.50 | 0.05 | yes |
| whole | whole | −637.0737 | −612.0354 | −0.281 | C–O 1.16, C–O 1.16 | C–Cl 3.73, O–Cl 3.89 | 3.73 | 0.10 | yes |
| whole | whole | −637.0709 | −612.0354 | −0.279 | C–O 1.16, C–O 1.16 | O–Cl 3.88, C–Cl 3.90 | 3.86 | 0.05 | yes |
| whole | whole | −637.0555 | −612.0354 | −0.263 | C–O 1.16, C–O 1.16 | O–Cl 3.75, C–Cl 4.01 | 2.97 | 0.07 | yes |
| whole | whole | −637.0535 | −612.0354 | −0.261 | C–O 1.16, C–O 1.16 | C–Cl 3.51, O–Cl 3.56 | 3.26 | 0.09 | yes |
| whole | whole | −637.0516 | −612.0354 | −0.259 | C–O 1.16, C–O 1.16 | O–Cl 3.82, C–Cl 3.84 | 3.45 | 0.15 | yes |
| whole | whole | −637.0276 | −612.0354 | −0.235 | C–O 1.16, C–O 1.16 | O–Cl 3.58, C–Cl 3.84 | 2.69 | 0.06 | yes |

### CO

| Started | Ended | Energy (eV) | E_slab (eV) | Adsorption energy (eV) | Its bonds (Å) | Closest contacts (Å) | Height (Å) | Face's largest move (Å) | Counts |
| --- | --- | --- | --- | --- | --- | --- | --- | --- | --- |
| whole | whole | −628.6201 | −612.0354 | −0.545 | O–C 1.12 | C–Zr 2.64, O–O 3.15 | −0.02 | 0.53 | yes |
| whole | whole | −628.6197 | −612.0354 | −0.545 | O–C 1.12 | C–Zr 2.64, O–O 3.17 | 0.02 | 0.52 | yes |
| whole | whole | −628.6173 | −612.0354 | −0.542 | O–C 1.12 | C–Zr 2.63, O–O 3.12 | 0.02 | 0.57 | yes |
| whole | whole | −628.6118 | −612.0354 | −0.537 | O–C 1.12 | C–Zr 2.63, O–O 3.17 | −0.02 | 0.51 | yes |
| whole | whole | −628.2109 | −612.0354 | −0.136 | O–C 1.13 | O–Cl 3.43, C–Cl 3.45 | 2.41 | 0.05 | yes |
| whole | whole | −628.2105 | −612.0354 | −0.136 | O–C 1.12 | C–Cl 4.64, O–Cl 4.93 | 4.09 | 0.06 | no: it left the face |
| whole | whole | −628.2077 | −612.0354 | −0.133 | O–C 1.13 | C–Cl 3.56, O–Cl 3.64 | 3.33 | 0.05 | yes |
| whole | whole | −628.2066 | −612.0354 | −0.132 | O–C 1.13 | C–Cl 4.13, O–Cl 4.21 | 4.04 | 0.05 | yes |
| whole | whole | −628.2013 | −612.0354 | −0.127 | O–C 1.13 | O–Cl 3.54, C–Cl 3.73 | 3.56 | 0.07 | yes |
| whole | whole | −628.1931 | −612.0354 | −0.118 | O–C 1.13 | C–O 3.42, O–O 3.47 | 1.62 | 0.09 | yes |
| whole | whole | −628.1892 | −612.0354 | −0.114 | O–C 1.13 | C–O 3.37, O–O 3.46 | 1.29 | 0.08 | yes |
| whole | whole | −628.1739 | −612.0354 | −0.099 | O–C 1.13 | O–Cl 3.51, C–Cl 3.73 | 2.14 | 0.12 | yes |
| whole | whole | −628.1690 | −612.0354 | −0.094 | O–C 1.13 | C–Cl 3.40, O–Cl 3.47 | 3.08 | 0.08 | yes |
| whole | whole | −628.1341 | −612.0354 | −0.059 | O–C 1.13 | O–O 3.51, C–Cl 3.64 | 1.68 | 0.11 | yes |

### NH₃

| Started | Ended | Energy (eV) | E_slab (eV) | Adsorption energy (eV) | Its bonds (Å) | Closest contacts (Å) | Height (Å) | Face's largest move (Å) | Counts |
| --- | --- | --- | --- | --- | --- | --- | --- | --- | --- |
| whole | whole | −634.2858 | −612.0354 | −1.474 | N–H 1.01, N–H 1.02, N–H 1.02 | H–O 2.08, N–Zr 2.40 | −0.59 | 0.75 | yes |
| whole | whole | −634.2574 | −612.0354 | −1.445 | N–H 1.01, N–H 1.01, N–H 1.02 | N–Zr 2.39, H–O 2.51 | −0.63 | 0.81 | yes |
| whole | whole | −634.0567 | −612.0354 | −1.245 | N–H 1.02, N–H 1.02, N–H 1.02 | H–O 2.30, N–Zr 2.41 | −1.82 | 1.10 | yes |
| whole | whole | −633.9823 | −612.0354 | −1.170 | N–H 1.01, N–H 1.01, N–H 1.02 | N–Zr 2.34, H–Cl 2.40 | 0.00 | 1.31 | yes |
| whole | whole | −633.2168 | −612.0354 | −0.405 | N–H 1.01, N–H 1.01, N–H 1.02 | H–O 2.42, N–B 2.80 | −0.95 | 0.43 | yes |
| whole | whole | −633.0429 | −612.0354 | −0.231 | N–H 1.01, N–H 1.01, N–H 1.01 | H–O 2.26, N–O 3.23 | 1.06 | 0.18 | yes |
| whole | whole | −633.0384 | −612.0354 | −0.226 | N–H 1.01, N–H 1.01, N–H 1.01 | H–O 2.19, N–O 3.20 | 0.93 | 0.14 | yes |
| whole | whole | −632.9828 | −612.0354 | −0.171 | N–H 1.01, N–H 1.01, N–H 1.01 | H–Cl 3.03, N–Cl 3.81 | 3.62 | 0.07 | yes |
| whole | whole | −632.9742 | −612.0354 | −0.162 | N–H 1.01, N–H 1.01, N–H 1.01 | H–O 2.86, N–O 3.00 | 1.35 | 0.23 | yes |
| whole | whole | −632.9734 | −612.0354 | −0.161 | N–H 1.01, N–H 1.01, N–H 1.01 | H–Cl 3.11, N–Cl 3.67 | 3.41 | 0.06 | yes |
| whole | whole | −632.9667 | −612.0354 | −0.155 | N–H 1.01, N–H 1.01, N–H 1.01 | H–Cl 3.44, N–Cl 4.25 | 3.63 | 0.09 | yes |
| whole | whole | −632.9551 | −612.0354 | −0.143 | N–H 1.01, N–H 1.01, N–H 1.01 | H–Cl 3.67, N–Cl 4.19 | 3.84 | 0.12 | yes |
| whole | whole | −632.9469 | −612.0354 | −0.135 | N–H 1.01, N–H 1.01, N–H 1.01 | H–Cl 3.12, N–Cl 3.36 | 2.23 | 0.09 | yes |
| whole | whole | −632.9134 | −612.0354 | −0.101 | N–H 1.01, N–H 1.01, N–H 1.01 | H–Cl 3.24, N–Cl 3.68 | 3.16 | 0.09 | yes |

For the most strongly bound try, NH₃, E = −634.2858 − (−612.0354) − (−20.7768) = −1.474 eV. The whole search took 8 minutes on a machine with 60 CPU cores.

## The check in DFT

These lowest tries are run as they are in r²SCAN+rVV10, with a dipole correction, a 600 eV cutoff and a 2×1×1 mesh. Forces remain, since DFT relaxes nothing here and the held atoms never moved. For the clean slab VASP printed:

```
       N       E                     dE             d eps       ncg     rms          rms(c)
DAV:   1    -0.860593119431E+03   -0.86059E+03   -0.22430E+01  1650   0.169E+01    0.477E+00
DAV:   2    -0.860243897897E+03    0.34922E+00   -0.78373E-01  1905   0.398E+00    0.263E+00
DAV:   3    -0.860206430673E+03    0.37467E-01   -0.48507E-01  1785   0.164E+00    0.858E-01
DAV:   4    -0.860204724308E+03    0.17064E-02   -0.87457E-02  1950   0.147E+00    0.377E-01
DAV:   5    -0.860201687759E+03    0.30365E-02   -0.12832E-02  1920   0.528E-01    0.136E-01
DAV:   6    -0.860202022710E+03   -0.33495E-03   -0.17795E-03  1845   0.127E-01    0.454E-02
DAV:   7    -0.860202021218E+03    0.14927E-05   -0.82166E-05  1110   0.449E-02
   1 F= -.86020202E+03 E0= -.86020202E+03  d E =-.197543E-34

  FREE ENERGIE OF THE ION-ELECTRON SYSTEM (eV)
  ---------------------------------------------------
  free  energy   TOTEN  =      -860.20202122 eV

  energy  without entropy=     -860.20202122  energy(sigma->0) =     -860.20202122

 dipolmoment           0.000000      0.000000     -0.000266 electrons x Angstroem
```

With NH₃:

```
       N       E                     dE             d eps       ncg     rms          rms(c)
DAV:   1    -0.882334389127E+03   -0.88233E+03   -0.22946E+01  1650   0.173E+01    0.477E+00
DAV:   2    -0.881985886152E+03    0.34850E+00   -0.82010E-01  1905   0.403E+00    0.264E+00
DAV:   3    -0.881947314179E+03    0.38572E-01   -0.51473E-01  1830   0.173E+00    0.884E-01
DAV:   4    -0.881944176994E+03    0.31372E-02   -0.10051E-01  1950   0.156E+00    0.382E-01
DAV:   5    -0.881941145654E+03    0.30313E-02   -0.14040E-02  1920   0.542E-01    0.145E-01
DAV:   6    -0.881941512191E+03   -0.36654E-03   -0.19091E-03  1875   0.125E-01    0.539E-02
DAV:   7    -0.881941499317E+03    0.12874E-04   -0.11684E-04  1110   0.512E-02
   1 F= -.88194150E+03 E0= -.88194150E+03  d E =-.380002E-50

  FREE ENERGIE OF THE ION-ELECTRON SYSTEM (eV)
  ---------------------------------------------------
  free  energy   TOTEN  =      -881.94149932 eV

  energy  without entropy=     -881.94149932  energy(sigma->0) =     -881.94149932

 dipolmoment           0.000000      0.000000     -0.314267 electrons x Angstroem

 POSITION                                       TOTAL-FORCE (eV/Angst)
 -----------------------------------------------------------------------------------
      2.16029      4.08722     22.71663        -0.028341      0.031573     -0.024099
      1.87746      2.64134     23.38836        -0.022922     -0.018978      0.059741
      3.03958      3.60482     24.00495        -0.014796      0.053938      0.110215
      5.07629      2.92289     10.18495        -0.040901      0.001190     -0.087458
      5.84658      7.92017     10.18495         0.040021      0.003055     -0.087416
      1.32540      3.91548     11.04674        -0.001061     -0.021126     -0.151235
      2.31555      8.91276     11.04674         0.001295     -0.019982     -0.151494
      5.13248      8.78746     15.11462         0.042916      0.032914      0.056745
      5.79039      3.79018     15.11462        -0.021199     -0.011415      0.046401
      1.49152      9.89867     16.03634         0.014205      0.001166     -0.019305
      2.14943      4.90140     16.03634        -0.037141     -0.009114     -0.072322
      4.95173      4.79990     20.11397         0.015389      0.059304      0.121429
      5.91650      9.81449     20.10233        -0.021452      0.008525      0.085956
      1.42985      5.78148     20.95889        -0.070782     -0.074866      0.063631
      2.24650      0.75982     20.94617         0.019491      0.008147     -0.026131
      2.62632      3.28165     23.13717         0.055558     -0.007829     -0.030791
      4.48217      3.10098      8.97269         0.069638      0.007481      0.120873
      6.44070      8.09826      8.97269        -0.069583      0.007299      0.120978
      1.82519      7.97729     10.23039         0.175136      0.158521      0.174848
      1.81577      2.98002     10.23039        -0.175385      0.159081      0.174825
      0.93212      5.16487     10.61461        -0.038624     -0.109432      0.199557
      2.70884      0.16759     10.61461         0.038302     -0.110371      0.199521
      6.23967      6.70497     10.75299        -0.101517     -0.019363      0.140248
      4.68319      1.70769     10.75299         0.101554     -0.018487      0.138897
      5.79837      3.81832     10.87198         0.034962     -0.006341      0.047912
      5.12450      8.81560     10.87198        -0.034531     -0.008231      0.046713
      2.68424      8.72214     12.35717        -0.018363     -0.012089      0.027989
      0.95672      3.72486     12.35717         0.017747     -0.009379      0.026491
      6.28405      4.02239     13.84765        -0.112607     -0.080538      0.173868
      4.63882      9.01967     13.84765         0.107688     -0.091569      0.173127
      1.45031      4.03060     15.31404         0.023891      0.049798      0.008162
      2.19065      9.02788     15.31404        -0.004462      0.020336     -0.016437
      0.99786      1.10634     15.57397        -0.014472      0.009669      0.049507
      2.64309      6.10362     15.57397         0.021903     -0.004551      0.076809
      6.28405      2.58796     15.57698         0.020164      0.015824     -0.078488
      4.63882      7.58524     15.57698        -0.025927     -0.022354     -0.051003
      5.83160      9.65826     15.83692        -0.023306     -0.051001     -0.012580
      5.09127      4.66098     15.83692         0.003174     -0.017541      0.021706
      2.64309      4.66919     17.30330        -0.107146      0.087939     -0.130536
      0.99786      9.66646     17.30330         0.117318      0.070648     -0.192117
      4.59768      4.96672     18.79379         0.079007      0.070160      0.161053
      6.32519      9.96400     18.79379         0.069262     -0.025002     -0.111288
      1.52024      9.85164     20.26331         0.006527     -0.021959     -0.042910
      2.15370      4.87782     20.29626         0.038570      0.006709     -0.071995
      1.00905      6.97122     20.38057         0.118983      0.087508     -0.163362
      2.59408      1.98621     20.38193        -0.060326     -0.016790     -0.113339
      4.54485      3.56918     20.56965         0.051526      0.057764     -0.138886
      6.36549      8.58141     20.57812        -0.004717      0.093706     -0.147551
      5.44772      5.74402     20.93059        -0.137575     -0.115211     -0.178800
      5.33031      0.73770     20.85429         0.107785     -0.082185     -0.150146
      2.82271      0.57070     22.16231        -0.055523     -0.018487     -0.023762
      0.86489      5.62443     22.19425         0.080903     -0.026065     -0.062002
      2.22283      0.91180      7.29507         0.026426     -0.037064      0.031543
      1.41813      5.90908      7.29507        -0.026457     -0.036944      0.031813
      6.90117      0.79196     12.67840        -0.003387      0.004799      0.034663
      4.02170      5.78924     12.67840         0.002439      0.004772      0.036478
      0.42922      6.93671     13.57947         0.098058      0.053038      0.044623
      3.21173      1.93943     13.57947        -0.097315      0.052941      0.042121
      4.07018      1.75486     17.57148         0.082014      0.003589     -0.034738
      6.85269      6.75214     17.57148        -0.122672     -0.063349     -0.048948
      0.38075      2.90234     18.47256         0.000995      0.038067     -0.032395
      3.26021      7.89961     18.47256         0.005509     -0.050426     -0.033703
      5.96013      7.78553     23.90125        -0.017297      0.015476      0.016354
      5.72104      2.44084     23.74093        -0.004089      0.034080     -0.024096
      3.02027      1.77787      9.33997        -0.030021     -0.061602     -0.450254
      0.62068      6.77515      9.33997         0.030370     -0.061404     -0.450883
      4.38665      0.13330     12.08356        -0.031157      0.070186     -0.147363
      6.53621      5.13058     12.08356         0.031794      0.066101     -0.151506
      2.94765      7.64921     14.17047        -0.034873      0.052464     -0.218107
      0.69331      2.65193     14.17047         0.027118      0.019235     -0.207073
      6.58860      1.04236     16.98049        -0.058585     -0.067401      0.272679
      4.33427      6.03964     16.98049         0.039683     -0.012288      0.134614
      2.89526      3.56100     19.06740         0.055754     -0.357391      0.294316
      0.74570      8.55828     19.06740        -0.202008      0.375320      0.024069
      4.22676      1.99594     21.90197         0.084684     -0.076398      0.189429
      6.65984      6.95968     21.79911        -0.087239     -0.037804      0.354616
 -----------------------------------------------------------------------------------
    total drift:                                0.000443      0.014999     -0.051166
```

For NH₃ alone:

```
  FREE ENERGIE OF THE ION-ELECTRON SYSTEM (eV)
  ---------------------------------------------------
  free  energy   TOTEN  =       -20.19720939 eV

  energy  without entropy=      -20.19720939  energy(sigma->0) =      -20.19720939
```

So E = −881.9415 − (−860.2020) − (−20.1972) = −1.542 eV, against PET-MAD's −1.474. The largest force on the molecule's atoms is 0.12 eV/Å.

With H₂O:

```
       N       E                     dE             d eps       ncg     rms          rms(c)
DAV:   1    -0.877027870883E+03   -0.87703E+03   -0.22892E+01  1650   0.173E+01    0.476E+00
DAV:   2    -0.876681316181E+03    0.34655E+00   -0.82819E-01  1905   0.408E+00    0.264E+00
DAV:   3    -0.876642536219E+03    0.38780E-01   -0.51105E-01  1830   0.175E+00    0.882E-01
DAV:   4    -0.876639239808E+03    0.32964E-02   -0.96184E-02  1950   0.152E+00    0.370E-01
DAV:   5    -0.876636591356E+03    0.26485E-02   -0.13204E-02  1920   0.524E-01    0.143E-01
DAV:   6    -0.876636905730E+03   -0.31437E-03   -0.17806E-03  1875   0.126E-01    0.520E-02
DAV:   7    -0.876636899674E+03    0.60561E-05   -0.10878E-04  1110   0.506E-02
   1 F= -.87663690E+03 E0= -.87663690E+03  d E =-.121599E-13

  FREE ENERGIE OF THE ION-ELECTRON SYSTEM (eV)
  ---------------------------------------------------
  free  energy   TOTEN  =      -876.63689967 eV

  energy  without entropy=     -876.63689967  energy(sigma->0) =     -876.63689967

 dipolmoment           0.000000      0.000000     -0.232383 electrons x Angstroem

 POSITION                                       TOTAL-FORCE (eV/Angst)
 -----------------------------------------------------------------------------------
      1.53575      9.09777     22.63926         0.052341      0.046441      0.025670
      0.42976      8.95040     23.73367         0.009449      0.025720      0.125946
      5.07629      2.92289     10.18495        -0.040241      0.003530     -0.087689
      5.84658      7.92017     10.18495         0.040778      0.001793     -0.087561
      1.32540      3.91548     11.04674        -0.001184     -0.019106     -0.152091
      2.31555      8.91276     11.04674         0.001144     -0.020966     -0.150978
      5.13248      8.78746     15.11462         0.023785     -0.008730      0.048856
      5.79039      3.79018     15.11462        -0.042748      0.036556      0.054240
      1.49152      9.89867     16.03634         0.029617     -0.015173     -0.054423
      2.14943      4.90140     16.03634        -0.019408      0.005103     -0.026783
      5.01494      4.80023     20.10204         0.005410      0.023396      0.073538
      5.93028      9.73957     20.09155        -0.003319      0.016543      0.128025
      1.44020      5.78084     20.95099         0.008285     -0.048388     -0.035291
      2.15791      0.79955     20.96867         0.052567     -0.041047      0.015252
      4.48217      3.10098      8.97269         0.069387      0.007278      0.121150
      6.44070      8.09826      8.97269        -0.069626      0.008185      0.120951
      1.82519      7.97729     10.23039         0.175303      0.159884      0.174445
      1.81577      2.98002     10.23039        -0.175221      0.159092      0.174864
      0.93212      5.16487     10.61461        -0.038571     -0.110105      0.199685
      2.70884      0.16759     10.61461         0.038516     -0.108644      0.199310
      6.23967      6.70497     10.75299        -0.101507     -0.018212      0.138646
      4.68319      1.70769     10.75299         0.101463     -0.018632      0.140268
      5.79837      3.81832     10.87198         0.034385     -0.007840      0.046722
      5.12450      8.81560     10.87198        -0.035070     -0.005599      0.047901
      2.68424      8.72214     12.35717        -0.017759     -0.008476      0.025593
      0.95672      3.72486     12.35717         0.018272     -0.011907      0.028560
      6.28405      4.02239     13.84765        -0.107792     -0.091723      0.174736
      4.63882      9.01967     13.84765         0.111968     -0.079925      0.172813
      1.45031      4.03060     15.31404         0.006335      0.021908     -0.012641
      2.19065      9.02788     15.31404        -0.019906      0.047256      0.001813
      0.99786      1.10634     15.57397        -0.022002      0.005015      0.070872
      2.64309      6.10362     15.57397         0.014994      0.005382      0.053413
      6.28405      2.58796     15.57698         0.021015     -0.021757     -0.047897
      4.63882      7.58524     15.57698        -0.020017      0.012745     -0.078592
      5.83160      9.65826     15.83692        -0.006943     -0.012507      0.015135
      5.09127      4.66098     15.83692         0.021579     -0.052399     -0.013762
      2.64309      4.66919     17.30330        -0.117657      0.058475     -0.175105
      0.99786      9.66646     17.30330         0.116847      0.105377     -0.169674
      4.59768      4.96672     18.79379        -0.000320     -0.102778      0.062175
      6.32519      9.96400     18.79379        -0.134146      0.116460      0.004763
      1.43642      9.90678     20.28489         0.004203      0.014624     -0.026189
      2.15215      4.87249     20.26109        -0.003652     -0.012996     -0.084389
      1.09210      7.01004     20.39727         0.037723      0.020430     -0.075775
      2.60004      1.99217     20.40966        -0.117185      0.055151     -0.155676
      4.56814      3.55909     20.56950         0.022437      0.026661     -0.123789
      6.33920      8.49856     20.50942        -0.069271      0.049168     -0.137688
      5.60616      5.71140     20.86170        -0.036251     -0.037154     -0.062311
      5.39115      0.65710     20.92114         0.133815     -0.081915     -0.133557
      2.71062      0.60870     22.20471        -0.069440     -0.046890     -0.063295
      0.85527      5.57810     22.15838         0.028342      0.012816      0.050920
      0.78416      8.54872     22.93642        -0.074807     -0.086392     -0.107893
      2.22283      0.91180      7.29507         0.026661     -0.036174      0.032270
      1.41813      5.90908      7.29507        -0.026608     -0.036342      0.032034
      6.90117      0.79196     12.67840        -0.002473      0.005808      0.036684
      4.02170      5.78924     12.67840         0.003566      0.005032      0.034493
      0.42922      6.93671     13.57947         0.097186      0.052982      0.041592
      3.21173      1.93943     13.57947        -0.098110      0.054095      0.045193
      4.07018      1.75486     17.57148         0.088856     -0.056056     -0.011173
      6.85269      6.75214     17.57148        -0.064924     -0.016299     -0.037528
      0.38075      2.90234     18.47256         0.015672     -0.020729     -0.020902
      3.26021      7.89961     18.47256         0.016704      0.064510     -0.048027
      5.40096      7.30240     23.87141         0.001835      0.081049     -0.042641
      4.98593      2.71810     23.88854         0.014356     -0.010551     -0.008391
      3.02027      1.77787      9.33997        -0.030446     -0.060917     -0.451703
      0.62068      6.77515      9.33997         0.030259     -0.061124     -0.450792
      4.38665      0.13330     12.08356        -0.031525      0.065280     -0.151503
      6.53621      5.13058     12.08356         0.031274      0.072104     -0.147723
      2.94765      7.64921     14.17047        -0.028827      0.024004     -0.205520
      0.69331      2.65193     14.17047         0.035137      0.048992     -0.220447
      6.58860      1.04236     16.98049        -0.028364     -0.073285      0.184987
      4.33427      6.03964     16.98049         0.071643     -0.061456      0.289214
      2.89526      3.56100     19.06740         0.203507      0.403611      0.014077
      0.74570      8.55828     19.06740        -0.168790     -0.360258      0.149783
      4.24209      1.92736     21.79140         0.076448      0.023424      0.307812
      6.72132      6.96850     21.89991        -0.068955     -0.083427      0.194995
 -----------------------------------------------------------------------------------
    total drift:                                0.003584     -0.026708     -0.040063
```

For H₂O alone:

```
  FREE ENERGIE OF THE ION-ELECTRON SYSTEM (eV)
  ---------------------------------------------------
  free  energy   TOTEN  =       -15.06444121 eV

  energy  without entropy=      -15.06444121  energy(sigma->0) =      -15.06444121
```

So E = −876.6369 − (−860.2020) − (−15.0644) = −1.370 eV, against PET-MAD's −1.287. The largest force on the molecule's atoms is 0.16 eV/Å.

With H₂O, split:

```
       N       E                     dE             d eps       ncg     rms          rms(c)
DAV:   1    -0.876789891074E+03   -0.87679E+03   -0.22879E+01  1650   0.173E+01    0.475E+00
DAV:   2    -0.876442125326E+03    0.34777E+00   -0.81242E-01  1905   0.404E+00    0.264E+00
DAV:   3    -0.876403239294E+03    0.38886E-01   -0.50989E-01  1830   0.173E+00    0.881E-01
DAV:   4    -0.876400089838E+03    0.31495E-02   -0.97028E-02  1950   0.153E+00    0.376E-01
DAV:   5    -0.876397241132E+03    0.28487E-02   -0.13070E-02  1920   0.524E-01    0.142E-01
DAV:   6    -0.876397595149E+03   -0.35402E-03   -0.18469E-03  1890   0.127E-01    0.501E-02
DAV:   7    -0.876397593446E+03    0.17033E-05   -0.99448E-05  1080   0.498E-02
   1 F= -.87639759E+03 E0= -.87639759E+03  d E =-.234504E-36

  FREE ENERGIE OF THE ION-ELECTRON SYSTEM (eV)
  ---------------------------------------------------
  free  energy   TOTEN  =      -876.39759345 eV

  energy  without entropy=     -876.39759345  energy(sigma->0) =     -876.39759345

 dipolmoment           0.000000      0.000000     -0.180971 electrons x Angstroem

 POSITION                                       TOTAL-FORCE (eV/Angst)
 -----------------------------------------------------------------------------------
      2.40568      0.66018     23.70613        -0.069485      0.040256      0.037144
      0.36976      2.38388     21.92997        -0.032196      0.010204      0.006528
      5.07629      2.92289     10.18495        -0.040475      0.002060     -0.088035
      5.84658      7.92017     10.18495         0.040544      0.002031     -0.087585
      1.32540      3.91548     11.04674        -0.000270     -0.019964     -0.153403
      2.31555      8.91276     11.04674         0.002090     -0.021250     -0.149765
      5.13248      8.78746     15.11462         0.022057      0.000763      0.049241
      5.79039      3.79018     15.11462        -0.051468      0.038951      0.044321
      1.49152      9.89867     16.03634         0.015599     -0.033235      0.009237
      2.14943      4.90140     16.03634        -0.010462      0.015007     -0.030673
      4.98973      4.69071     20.08296         0.070017      0.116790      0.128860
      5.78185      9.63493     20.02063        -0.119808      0.045305      0.108870
      1.49313      5.79842     20.98271        -0.064652     -0.125923      0.006841
      1.42196      1.18671     20.76184         0.036866      0.021542     -0.009305
      4.48217      3.10098      8.97269         0.070053      0.006912      0.121284
      6.44070      8.09826      8.97269        -0.069450      0.007192      0.121212
      1.82519      7.97729     10.23039         0.175124      0.158724      0.173958
      1.81577      2.98002     10.23039        -0.175467      0.159245      0.175274
      0.93212      5.16487     10.61461        -0.038427     -0.110894      0.200064
      2.70884      0.16759     10.61461         0.038879     -0.108929      0.198588
      6.23967      6.70497     10.75299        -0.100958     -0.019501      0.139472
      4.68319      1.70769     10.75299         0.101994     -0.018646      0.139348
      5.79837      3.81832     10.87198         0.035273     -0.007832      0.047207
      5.12450      8.81560     10.87198        -0.034274     -0.006959      0.047126
      2.68424      8.72214     12.35717        -0.017761     -0.009157      0.023330
      0.95672      3.72486     12.35717         0.018257     -0.012313      0.029905
      6.28405      4.02239     13.84765        -0.107967     -0.093825      0.179182
      4.63882      9.01967     13.84765         0.113854     -0.081813      0.172459
      1.45031      4.03060     15.31404         0.004251      0.026813     -0.002079
      2.19065      9.02788     15.31404        -0.007956      0.028750     -0.023234
      0.99786      1.10634     15.57397        -0.026828      0.038279      0.052593
      2.64309      6.10362     15.57397         0.018140     -0.002079      0.052062
      6.28405      2.58796     15.57698         0.025419     -0.014212     -0.032710
      4.63882      7.58524     15.57698        -0.010084     -0.001476     -0.071349
      5.83160      9.65826     15.83692        -0.001949      0.000524      0.014563
      5.09127      4.66098     15.83692         0.035443     -0.063469     -0.023874
      2.64309      4.66919     17.30330        -0.129856      0.077525     -0.175962
      0.99786      9.66646     17.30330         0.071789      0.137222     -0.291397
      4.59768      4.96672     18.79379         0.034334     -0.037075     -0.112801
      6.32519      9.96400     18.79379        -0.138156     -0.051880      0.042772
      1.49061      9.95429     20.19324         0.006402     -0.004102     -0.032464
      2.20016      4.91984     20.26333         0.049661     -0.002676     -0.095552
      1.08812      7.02476     20.44928         0.105152      0.109030     -0.134775
      2.46836      2.08669     20.56125        -0.048116     -0.071131     -0.041618
      4.56065      3.43262     20.44759         0.038946     -0.093541     -0.069564
      6.33919      8.44809     20.47480         0.000434      0.054022     -0.164302
      5.53142      5.57526     20.92776        -0.127682     -0.058943     -0.126304
      4.93324      0.36194     20.74444         0.030191     -0.097521     -0.141623
      0.33792      1.51341     21.51497        -0.012357     -0.070924     -0.012849
      0.88565      5.57898     22.18130         0.073579      0.016494     -0.027856
      3.02645      0.93142     23.03365         0.076491     -0.039001     -0.085875
      2.22283      0.91180      7.29507         0.026871     -0.037036      0.031410
      1.41813      5.90908      7.29507        -0.026263     -0.037124      0.031398
      6.90117      0.79196     12.67840        -0.002009      0.006339      0.036902
      4.02170      5.78924     12.67840         0.004893      0.003143      0.033600
      0.42922      6.93671     13.57947         0.096079      0.051495      0.042323
      3.21173      1.93943     13.57947        -0.098454      0.054426      0.043937
      4.07018      1.75486     17.57148        -0.026034     -0.030384      0.010335
      6.85269      6.75214     17.57148        -0.085741     -0.070453     -0.036526
      0.38075      2.90234     18.47256         0.050878      0.049410     -0.056805
      3.26021      7.89961     18.47256         0.054694     -0.074672     -0.095607
      5.91760      7.82705     23.81560         0.014904      0.024014     -0.010538
      5.54271      2.98620     23.40217         0.059901      0.081841      0.036220
      3.02027      1.77787      9.33997        -0.029923     -0.062015     -0.451608
      0.62068      6.77515      9.33997         0.030856     -0.061097     -0.451199
      4.38665      0.13330     12.08356        -0.032851      0.064839     -0.149366
      6.53621      5.13058     12.08356         0.030454      0.072585     -0.151441
      2.94765      7.64921     14.17047        -0.035932      0.040771     -0.196218
      0.69331      2.65193     14.17047         0.042102      0.030722     -0.229575
      6.58860      1.04236     16.98049        -0.110356     -0.246225      0.184427
      4.33427      6.03964     16.98049        -0.001210     -0.029417      0.320834
      2.89526      3.56100     19.06740         0.094156      0.085271      0.218787
      0.74570      8.55828     19.06740         0.211177      0.317287      0.312586
      4.19274      1.80969     21.79879        -0.024475      0.029798      0.110746
      6.67275      6.86775     21.78848        -0.118452     -0.098887      0.278892
 -----------------------------------------------------------------------------------
    total drift:                               -0.018055      0.013619     -0.028275
```

So E = −876.3976 − (−860.2020) − (−15.0644) = −1.131 eV, against PET-MAD's −1.031. The largest force on the molecule's atoms is 0.12 eV/Å.

With CO₂:

```
       N       E                     dE             d eps       ncg     rms          rms(c)
DAV:   1    -0.886441661103E+03   -0.88644E+03   -0.22667E+01  1740   0.169E+01    0.480E+00
DAV:   2    -0.886073251060E+03    0.36841E+00   -0.84023E-01  2040   0.400E+00    0.266E+00
DAV:   3    -0.886033912755E+03    0.39338E-01   -0.45612E-01  1890   0.155E+00    0.867E-01
DAV:   4    -0.886033118664E+03    0.79409E-03   -0.75128E-02  2010   0.136E+00    0.356E-01
DAV:   5    -0.886030707414E+03    0.24113E-02   -0.10682E-02  2040   0.466E-01    0.137E-01
DAV:   6    -0.886030992034E+03   -0.28462E-03   -0.16283E-03  1920   0.118E-01    0.423E-02
DAV:   7    -0.886030991293E+03    0.74061E-06   -0.74290E-05  1200   0.411E-02
   1 F= -.88603099E+03 E0= -.88603099E+03  d E =-.217284E-15

  FREE ENERGIE OF THE ION-ELECTRON SYSTEM (eV)
  ---------------------------------------------------
  free  energy   TOTEN  =      -886.03099129 eV

  energy  without entropy=     -886.03099129  energy(sigma->0) =     -886.03099129

 dipolmoment           0.000000      0.000000     -0.168269 electrons x Angstroem

 POSITION                                       TOTAL-FORCE (eV/Angst)
 -----------------------------------------------------------------------------------
      5.07629      2.92289     10.18495        -0.040791      0.001779     -0.087815
      5.84658      7.92017     10.18495         0.040127      0.002884     -0.087931
      1.32540      3.91548     11.04674        -0.001291     -0.020823     -0.151257
      2.31555      8.91276     11.04674         0.001150     -0.019868     -0.152346
      5.13248      8.78746     15.11462         0.037480      0.024973      0.051140
      5.79039      3.79018     15.11462        -0.026066     -0.003599      0.049551
      1.49152      9.89867     16.03634         0.024351      0.004849     -0.039270
      2.14943      4.90140     16.03634        -0.026450     -0.013382     -0.046342
      4.96510      4.77966     20.10853         0.008594      0.064090      0.091296
      5.91620      9.78735     20.09328        -0.020313      0.035329      0.091449
      1.43727      5.77978     20.97022         0.011141     -0.112111      0.014923
      2.21280      0.77826     20.95136        -0.018442     -0.052044     -0.024885
      2.12862      3.82305     23.93265        -0.059615     -0.052918      0.060805
      4.48217      3.10098      8.97269         0.068898      0.007601      0.118986
      6.44070      8.09826      8.97269        -0.069056      0.007585      0.119027
      1.82519      7.97729     10.23039         0.175048      0.158491      0.173983
      1.81577      2.98002     10.23039        -0.175155      0.158544      0.173246
      0.93212      5.16487     10.61461        -0.039032     -0.108251      0.198719
      2.70884      0.16759     10.61461         0.038640     -0.109544      0.198868
      6.23967      6.70497     10.75299        -0.101408     -0.019817      0.139843
      4.68319      1.70769     10.75299         0.101345     -0.019544      0.139001
      5.79837      3.81832     10.87198         0.035332     -0.005748      0.047454
      5.12450      8.81560     10.87198        -0.035229     -0.007027      0.046894
      2.68424      8.72214     12.35717        -0.018041     -0.011795      0.028587
      0.95672      3.72486     12.35717         0.017245     -0.009502      0.026492
      6.28405      4.02239     13.84765        -0.111665     -0.081888      0.171506
      4.63882      9.01967     13.84765         0.108969     -0.089657      0.174275
      1.45031      4.03060     15.31404         0.016168      0.041263     -0.000917
      2.19065      9.02788     15.31404        -0.010431      0.027764     -0.007857
      0.99786      1.10634     15.57397        -0.018168      0.002295      0.058481
      2.64309      6.10362     15.57397         0.023494      0.007996      0.066565
      6.28405      2.58796     15.57698         0.025000      0.003051     -0.073927
      4.63882      7.58524     15.57698        -0.024573     -0.016071     -0.053338
      5.83160      9.65826     15.83692        -0.016243     -0.045454     -0.003182
      5.09127      4.66098     15.83692         0.007116     -0.017366      0.015933
      2.64309      4.66919     17.30330        -0.109868      0.101393     -0.174758
      0.99786      9.66646     17.30330         0.115510      0.069046     -0.159897
      4.59768      4.96672     18.79379         0.079400      0.010080      0.161583
      6.32519      9.96400     18.79379         0.032519     -0.012768     -0.146474
      1.48934      9.85991     20.28130         0.030622      0.007231     -0.021198
      2.15148      4.87795     20.28891         0.006614      0.010476     -0.042683
      1.02394      6.97782     20.38798         0.110718      0.047943     -0.123578
      2.60117      1.97516     20.36148        -0.079290      0.020571     -0.080912
      4.55882      3.54288     20.55387         0.060998      0.038057     -0.073108
      6.35359      8.55676     20.55794        -0.012977      0.069363     -0.132809
      5.47063      5.71508     20.92443        -0.121018     -0.111703     -0.146228
      5.33563      0.71002     20.86047         0.028326     -0.004822     -0.055199
      2.77914      0.61469     22.17985        -0.023690      0.023796      0.024413
      0.86372      5.63306     22.20292         0.100870     -0.054538     -0.044910
      1.57913      4.13128     24.89131        -0.120272      0.124258      0.127348
      2.70237      3.48832     22.97224         0.184484     -0.086835     -0.291937
      2.22283      0.91180      7.29507         0.026420     -0.036880      0.030918
      1.41813      5.90908      7.29507        -0.026599     -0.036738      0.031275
      6.90117      0.79196     12.67840        -0.003348      0.004741      0.034393
      4.02170      5.78924     12.67840         0.002249      0.005658      0.035913
      0.42922      6.93671     13.57947         0.097727      0.053761      0.044038
      3.21173      1.93943     13.57947        -0.097187      0.052647      0.041678
      4.07018      1.75486     17.57148         0.114499     -0.025509     -0.069830
      6.85269      6.75214     17.57148        -0.109721     -0.047850     -0.039079
      0.38075      2.90234     18.47256        -0.022975      0.018370     -0.044160
      3.26021      7.89961     18.47256        -0.005765     -0.010910     -0.021261
      5.87519      7.75190     23.87745        -0.005824      0.037397      0.030524
      5.53881      2.33019     23.84053         0.010952      0.066114     -0.039097
      3.02027      1.77787      9.33997        -0.030270     -0.061296     -0.451002
      0.62068      6.77515      9.33997         0.030325     -0.061575     -0.451732
      4.38665      0.13330     12.08356        -0.031406      0.071740     -0.148611
      6.53621      5.13058     12.08356         0.031681      0.066533     -0.150453
      2.94765      7.64921     14.17047        -0.034135      0.042387     -0.218973
      0.69331      2.65193     14.17047         0.030270      0.030862     -0.207696
      6.58860      1.04236     16.98049        -0.067448     -0.019227      0.226229
      4.33427      6.03964     16.98049         0.033884     -0.053142      0.166926
      2.89526      3.56100     19.06740         0.006230     -0.177253      0.282219
      0.74570      8.55828     19.06740        -0.119404      0.192436      0.093305
      4.23906      1.95150     21.87326         0.108519     -0.083226      0.152446
      6.66095      6.94383     21.80431        -0.149750     -0.012671      0.324419
 -----------------------------------------------------------------------------------
    total drift:                                0.005240     -0.002105     -0.016321
```

For CO₂ alone:

```
  FREE ENERGIE OF THE ION-ELECTRON SYSTEM (eV)
  ---------------------------------------------------
  free  energy   TOTEN  =       -25.19075556 eV

  energy  without entropy=      -25.19075556  energy(sigma->0) =      -25.19075556
```

So E = −886.0310 − (−860.2020) − (−25.1908) = −0.638 eV, against PET-MAD's −0.746. The largest force on the molecule's atoms is 0.36 eV/Å.

## Result

| Molecule | PET-MAD (eV) | DFT at that geometry, where checked (eV) | Closest contacts (Å) |
| --- | --- | --- | --- |
| NH₃ | −1.47 | −1.54 | H–O 2.08, N–Zr 2.40 |
| H₂O | −1.29 | −1.37 | H–O 1.96, O–Zr 2.32 |
| H₂O, split | −1.03 | −1.13 | H–O 0.96, O–Zr 1.91 |
| CO₂ | −0.75 | −0.64 | O–Zr 2.44, C–O 2.81 |
| CO | −0.55 |  | C–Zr 2.64, O–O 3.15 |

DFT differs from PET-MAD by −0.07, −0.08, −0.10 and +0.11 eV. The largest in size, 0.11 eV, is taken as PET-MAD's error bar for the molecules that were checked.

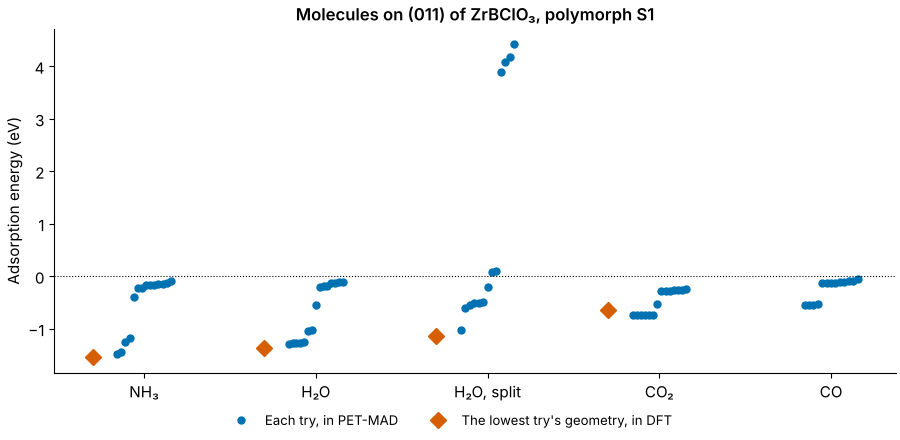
The adsorption energy at the end of each try that counts. Below zero the molecule is bound.

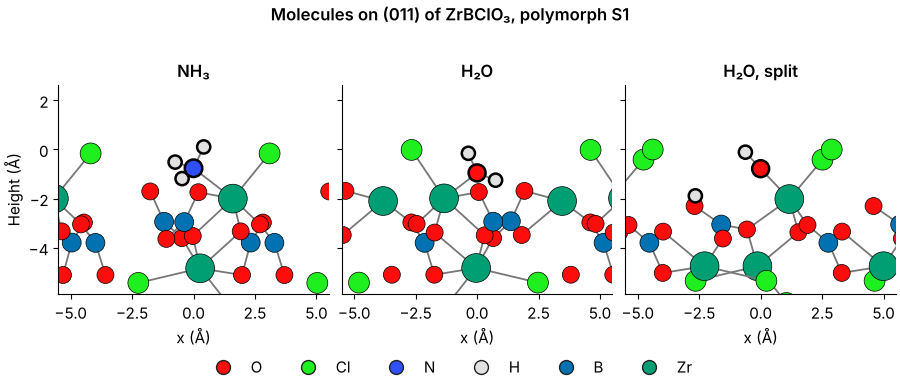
The geometries of the most strongly bound molecules in PET-MAD, seen along y, with a slice of the slab 7.2 Å deep. The molecule's atoms have heavy outlines and are drawn in front, and heights are from the face's outermost atom, which can lie outside the slice.

## Limits

These are static energies at 0 K for one molecule in each cell, with no zero-point energy or entropy. No barrier to splitting was calculated, and a search from random starts can miss the lowest site. Molecules with a spin, such as O₂, were left out, as PET-MAD has none. CO₂ was only started straight, and its lowest try stayed nearly so. Bent and bonded to the face, it might bind far more strongly. Under H₂O, split, an atom of the face moves 2.7 Å.
